# Permittivity and Born charges: K4TaNbVSbO12, polymorph S14

The nominal charges in K4TaNbVSbO12 are K +1, Ta +5, Nb +5, V +5, Sb +5 and O -2.

The state of this polymorph that was run is S39.

## The electrons' response

A steady field polarises the electrons while the nuclei stay where they are. Density-functional perturbation theory gives that response, local fields included, here in r²SCAN in our DFT code, starting from a mesh of 4×3×2 k-points. The cell is the one that was relaxed for the vibrations, in r²SCAN+rVV10, and the axes are its Cartesian ones. The gap in this run is 2.60 eV.

It printed the following, with the sites numbered from 0 in the order O1, O2, O3, O4, O5, O6, O7, O8, O9, O10, O11, O12, O13, O14, O15, O16, O17, O18, O19, O20, O21, O22, O23, O24, O25, O26, O27, O28, O29, O30, O31, O32, O33, O34, O35, O36, K1, K2, K3, K4, K5, K6, K7, K8, K9, K10, K11, K12, V1, V2, V3, Nb1, Nb2, Nb3, Sb1, Sb2, Sb3, Ta1, Ta2, Ta3.

```
  ε∞ (high-frequency dielectric tensor):
        4.477111    -0.000000    -0.023264
       -0.000000     4.726968    -0.000000
       -0.023264    -0.000000     5.038963
  Born effective charges Z* (e; rows j = field, columns β = displacement):
    site 0:
        -1.66853   -0.00000   -0.12359
        -0.00000   -1.65546   -0.00000
        -0.02806   -0.00000   -5.35884
    site 1:
        -3.35413    1.64629    0.00593
         1.60156   -3.25642   -0.01450
        -0.10719    0.09949   -1.70110
    site 2:
        -3.35413   -1.64629    0.00593
        -1.60156   -3.25642    0.01450
        -0.10719   -0.09949   -1.70110
    site 3:
        -1.59742   -0.00000   -0.41527
        -0.00000   -1.47493   -0.00000
        -0.50546   -0.00000   -4.63010
    site 4:
        -1.86329    1.15533    0.00984
         1.58216   -3.04440    0.01287
         0.14974   -0.16227   -1.10432
    site 5:
        -1.86329   -1.15533    0.00984
        -1.58216   -3.04440   -0.01287
         0.14974    0.16227   -1.10432
    site 6:
        -1.36030   -0.00000    0.26662
        -0.00000   -1.30803   -0.00000
         0.34961   -0.00000   -6.24658
    site 7:
        -3.38432    1.65670   -0.02443
         1.49421   -3.17145    0.01568
        -0.14886    0.12838   -1.73565
    site 8:
        -3.38432   -1.65670   -0.02443
        -1.49421   -3.17145   -0.01568
        -0.14886   -0.12838   -1.73565
    site 9:
        -1.70775   -0.00000   -0.21094
        -0.00000   -1.68740   -0.00000
        -0.00220   -0.00000   -5.20681
    site 10:
        -3.32769    1.64252   -0.01412
         1.61257   -3.25921   -0.00214
        -0.04970    0.03640   -1.80510
    site 11:
        -3.32769   -1.64252   -0.01412
        -1.61257   -3.25921    0.00214
        -0.04970   -0.03640   -1.80510
    site 12:
        -1.46808   -0.00000    0.40231
        -0.00000   -1.51427   -0.00000
         0.03734   -0.00000   -7.09244
    site 13:
        -3.81757    2.31433    0.02770
         2.62810   -4.14569   -0.00954
         0.16743   -0.13754   -1.62729
    site 14:
        -3.81757   -2.31433    0.02770
        -2.62810   -4.14569    0.00954
         0.16743    0.13754   -1.62729
    site 15:
        -1.34731   -0.00000   -0.08730
        -0.00000   -1.31330   -0.00000
        -0.29661   -0.00000   -6.29373
    site 16:
        -1.84081    1.13216    0.03249
         1.54061   -2.97567   -0.02477
         0.03640   -0.02902   -1.14747
    site 17:
        -1.84081   -1.13216    0.03249
        -1.54061   -2.97567    0.02477
         0.03640    0.02902   -1.14747
    site 18:
        -1.43138   -0.00000    0.65052
        -0.00000   -1.34640   -0.00000
         0.38070   -0.00000   -6.12746
    site 19:
        -3.28474    1.60620   -0.01243
         1.59562   -3.24158    0.01097
         0.05816   -0.06613   -1.79342
    site 20:
        -3.28474   -1.60620   -0.01243
        -1.59562   -3.24158   -0.01097
         0.05816    0.06613   -1.79342
    site 21:
        -1.66849   -0.00000   -0.07670
        -0.00000   -1.65864   -0.00000
         0.03627   -0.00000   -5.35511
    site 22:
        -3.84131    2.33501    0.02556
         2.64385   -4.15507   -0.00300
         0.27528   -0.24188   -1.63308
    site 23:
        -3.84131   -2.33501    0.02556
        -2.64385   -4.15507    0.00300
         0.27528    0.24188   -1.63308
    site 24:
        -1.70878   -0.00000   -0.23598
        -0.00000   -1.68834   -0.00000
         0.00879   -0.00000   -5.21991
    site 25:
        -3.32382    1.61377    0.01715
         1.48027   -3.15387   -0.02638
        -0.00312    0.00306   -1.80272
    site 26:
        -3.32382   -1.61377    0.01715
        -1.48027   -3.15387    0.02638
        -0.00312   -0.00306   -1.80272
    site 27:
        -1.42063   -0.00000   -0.61633
        -0.00000   -1.34215   -0.00000
        -0.31056   -0.00000   -6.01298
    site 28:
        -1.89614    1.17589   -0.02452
         1.56236   -2.99596    0.00072
        -0.16977    0.16988   -1.03580
    site 29:
        -1.89614   -1.17589   -0.02452
        -1.56236   -2.99596   -0.00072
        -0.16977   -0.16988   -1.03580
    site 30:
        -1.58342   -0.00000    0.36756
        -0.00000   -1.47027   -0.00000
         0.41722   -0.00000   -4.54634
    site 31:
        -3.82155    2.31636    0.00014
         2.62420   -4.13872    0.01535
         0.10903   -0.10237   -1.61311
    site 32:
        -3.82155   -2.31636    0.00014
        -2.62420   -4.13872   -0.01535
         0.10903    0.10237   -1.61311
    site 33:
        -1.46891   -0.00000    0.46595
        -0.00000   -1.51148   -0.00000
         0.04329   -0.00000   -7.10103
    site 34:
        -3.34856    1.62876   -0.01434
         1.47860   -3.15539   -0.00382
        -0.14706    0.12779   -1.84107
    site 35:
        -3.34856   -1.62876   -0.01434
        -1.47860   -3.15539    0.00382
        -0.14706   -0.12779   -1.84107
    site 36:
         1.21090    0.00000    0.07151
         0.00000    1.10301    0.00000
         0.08272    0.00000    1.24719
    site 37:
         1.14701    0.00000   -0.11394
         0.00000    1.20167    0.00000
         0.03900    0.00000    1.01664
    site 38:
         1.25538    0.00000    0.19455
         0.00000    1.13595    0.00000
         0.03654    0.00000    1.06102
    site 39:
         1.17011    0.00000    0.03653
         0.00000    1.13034    0.00000
         0.02664    0.00000    1.24398
    site 40:
         1.17634    0.00000    0.02830
         0.00000    1.12697    0.00000
         0.03700    0.00000    1.24241
    site 41:
         1.25416    0.00000   -0.18625
         0.00000    1.13412    0.00000
        -0.00193    0.00000    1.04804
    site 42:
         1.09056    0.00000    0.19913
         0.00000    1.23246    0.00000
         0.06245    0.00000    1.02283
    site 43:
         1.04275    0.00000   -0.09280
         0.00000    1.20145    0.00000
        -0.11515    0.00000    1.21903
    site 44:
         1.04304    0.00000   -0.10956
         0.00000    1.19865    0.00000
        -0.12045    0.00000    1.21651
    site 45:
         1.08646    0.00000   -0.21630
         0.00000    1.22823    0.00000
        -0.07636    0.00000    1.03079
    site 46:
         1.14200    0.00000    0.10007
         0.00000    1.19731    0.00000
        -0.06080    0.00000    1.01626
    site 47:
         1.21731    0.00000    0.09069
         0.00000    1.09651    0.00000
         0.08997    0.00000    1.24717
    site 48:
         3.88995    0.00000    0.05529
         0.00000    5.96765    0.00000
         0.03324    0.00000    6.61674
    site 49:
         3.81437    0.00000   -0.35201
         0.00000    5.95001    0.00000
        -0.21322    0.00000    7.20752
    site 50:
         3.88252    0.00000    0.18810
         0.00000    5.87405    0.00000
         0.11323    0.00000    6.31888
    site 51:
         7.84728    0.00000   -0.05755
         0.00000    8.12837    0.00000
        -0.16723    0.00000    8.41223
    site 52:
         7.82216    0.00000   -0.22047
         0.00000    8.13684    0.00000
        -0.29325    0.00000    8.71116
    site 53:
         7.71969    0.00000   -0.26906
         0.00000    8.07142    0.00000
        -0.13454    0.00000    9.11912
    site 54:
         6.66472    0.00000    0.24046
         0.00000    6.31067    0.00000
         0.11933    0.00000    6.72992
    site 55:
         6.66061    0.00000    0.24097
         0.00000    6.31293    0.00000
         0.25958    0.00000    7.10528
    site 56:
         6.64829    0.00000    0.00475
         0.00000    6.30601    0.00000
         0.14935    0.00000    6.85872
    site 57:
         8.00487    0.00000   -0.07763
         0.00000    8.12324    0.00000
         0.09176    0.00000    8.28013
    site 58:
         7.87422    0.00000   -0.06382
         0.00000    8.07242    0.00000
        -0.26078    0.00000    9.12556
    site 59:
         7.97417    0.00000   -0.13575
         0.00000    8.11729    0.00000
        -0.16805    0.00000    8.77443
  Z* charge neutrality: 9.550e-2 e pre-enforcement
  solved inside a basis spanned on kpoints, on 6×4×2 k-points, taken by the longest dipole's decay: ε∞ is read to err by 4.6e-2, Z* by 9.9e-2 e
```

From the change between its meshes, our DFT code puts the error of ε∞ at 0.046 and that of the charges at 0.099 e.

The principal values of the electronic permittivity ε∞ are 4.476, 4.727 and 5.040, with a mean of 4.748. Their square roots, 2.116, 2.174 and 2.245, are the refractive indices well below the gap and above the vibrations.

## Born charges

A Born charge Z*(αβ) is the dipole along α that appears for each Å that the atom moves along β, which is also the force along β in a field along α. The charges have to sum to zero over the cell. Our DFT code's raw ones missed that by 0.096 e, which it took off itself. The printed tensors come to the following in e, for one atom of each site:

| Site | Atoms | Mean | Principal values of the symmetric part |
| --- | --- | --- | --- |
| O1 | 1 | -2.894 | -5.36 -1.67 -1.66 |
| O2 | 2 | -2.771 | -4.93 -1.70 -1.68 |
| O4 | 1 | -2.567 | -4.70 -1.53 -1.47 |
| O5 | 2 | -2.004 | -3.95 -1.10 -0.96 |
| O7 | 1 | -2.972 | -6.27 -1.34 -1.31 |
| O8 | 2 | -2.764 | -4.86 -1.73 -1.70 |
| O10 | 1 | -2.867 | -5.21 -1.70 -1.69 |
| O11 | 2 | -2.797 | -4.92 -1.81 -1.66 |
| O13 | 1 | -3.358 | -7.10 -1.51 -1.46 |
| O14 | 2 | -3.197 | -6.46 -1.63 -1.50 |
| O16 | 1 | -2.985 | -6.30 -1.34 -1.31 |
| O17 | 2 | -1.988 | -3.86 -1.15 -0.96 |
| O19 | 1 | -2.968 | -6.18 -1.38 -1.35 |
| O20 | 2 | -2.773 | -4.86 -1.79 -1.66 |
| O22 | 1 | -2.894 | -5.36 -1.67 -1.66 |
| O23 | 2 | -3.210 | -6.50 -1.63 -1.50 |
| O25 | 1 | -2.872 | -5.22 -1.71 -1.69 |
| O26 | 2 | -2.760 | -4.79 -1.80 -1.69 |
| O28 | 1 | -2.925 | -6.06 -1.37 -1.34 |
| O29 | 2 | -1.976 | -3.93 -1.04 -0.96 |
| O31 | 1 | -2.533 | -4.60 -1.53 -1.47 |
| O32 | 2 | -3.191 | -6.46 -1.61 -1.50 |
| O34 | 1 | -3.360 | -7.11 -1.51 -1.46 |
| O35 | 2 | -2.782 | -4.81 -1.84 -1.69 |
| K1 | 1 | 1.187 | 1.10 1.15 1.31 |
| K2 | 1 | 1.122 | 1.01 1.16 1.20 |
| K3 | 1 | 1.151 | 1.01 1.14 1.31 |
| K4 | 1 | 1.181 | 1.13 1.16 1.26 |
| K5 | 1 | 1.182 | 1.13 1.16 1.26 |
| K6 | 1 | 1.145 | 1.01 1.13 1.29 |
| K7 | 1 | 1.115 | 0.92 1.19 1.23 |
| K8 | 1 | 1.154 | 0.99 1.20 1.27 |
| K9 | 1 | 1.153 | 0.99 1.20 1.27 |
| K10 | 1 | 1.115 | 0.91 1.21 1.23 |
| K11 | 1 | 1.119 | 1.01 1.14 1.20 |
| K12 | 1 | 1.187 | 1.10 1.14 1.32 |
| V1 | 1 | 5.491 | 3.89 5.97 6.62 |
| V2 | 1 | 5.657 | 3.79 5.95 7.23 |
| V3 | 1 | 5.358 | 3.87 5.87 6.33 |
| Nb1 | 1 | 8.129 | 7.83 8.13 8.43 |
| Nb2 | 1 | 8.223 | 7.75 8.14 8.78 |
| Nb3 | 1 | 8.303 | 7.69 8.07 9.15 |
| Sb1 | 1 | 6.568 | 6.31 6.51 6.88 |
| Sb2 | 1 | 6.693 | 6.31 6.55 7.22 |
| Sb3 | 1 | 6.604 | 6.31 6.62 6.88 |
| Ta1 | 1 | 8.136 | 8.00 8.12 8.28 |
| Ta2 | 1 | 8.357 | 7.85 8.07 9.15 |
| Ta3 | 1 | 8.289 | 7.95 8.12 8.80 |

The mean Born charges are -2.77 on O (nominally -2), +1.15 on K (nominally +1), +5.50 on V (nominally +5), +8.22 on Nb (nominally +5), +6.62 on Sb (nominally +5) and +8.26 on Ta (nominally +5). A Born charge differs from the ion's own charge because electrons shift along the bonds as their lengths change. The nominal charges are only those assumed for the formula, and needn't be the ions' own.

## The lattice's part

In a slow field the ions move too, along the modes that were calculated for the vibrations at Γ. A mode with the mass-weighted eigenvector e has the dipole p(α) = Σ Z*(αβ) e(β)/√m, summed over the atoms, and adds 4π(e²/4πε₀) p(α) p(β)/(V ω²) to the permittivity, where e²/4πε₀ = 14.400 eV Å.

For the mode that adds most, at 135 cm⁻¹ (A′), |p|² is 9.73964 e²/amu, ω² is 0.06656 eV/Å²/amu and V is 740.13 Å³. So it adds 4π × 14.400 × 9.73964/(740.13 × 0.06656) = 35.774 to the trace, or 11.925 to the mean. All the real modes that carry a dipole follow.

| cm⁻¹ | Symmetry | Dipole p (e/√amu) | Δε xx | yy | zz | yz | xz | xy | Mean |
| --- | --- | --- | --- | --- | --- | --- | --- | --- | --- |
| 73.5 | A″ | 0.0000 -0.0095 0.0000 | 0.000 | 0.001 | 0.000 | 0.000 | 0.000 | 0.000 | 0.000 |
| 75.4 | A′ | 0.0404 0.0000 -0.2884 | 0.019 | 0.000 | 0.974 | 0.000 | -0.136 | 0.000 | 0.331 |
| 81.5 | A″ | 0.0000 0.2302 0.0000 | 0.000 | 0.531 | 0.000 | 0.000 | 0.000 | 0.000 | 0.177 |
| 83.5 | A′ | -0.1968 0.0000 0.2465 | 0.370 | 0.000 | 0.580 | 0.000 | -0.463 | 0.000 | 0.317 |
| 98.2 | A′ | 0.1432 0.0000 0.5365 | 0.141 | 0.000 | 1.984 | 0.000 | 0.530 | 0.000 | 0.709 |
| 102.6 | A″ | 0.0000 0.3244 0.0000 | 0.000 | 0.665 | 0.000 | 0.000 | 0.000 | 0.000 | 0.222 |
| 103.2 | A′ | -0.0396 0.0000 0.2200 | 0.010 | 0.000 | 0.302 | 0.000 | -0.054 | 0.000 | 0.104 |
| 103.5 | A″ | 0.0000 -0.0278 0.0000 | 0.000 | 0.005 | 0.000 | 0.000 | 0.000 | 0.000 | 0.002 |
| 117.9 | A″ | 0.0000 -0.9863 0.0000 | 0.000 | 4.656 | 0.000 | 0.000 | 0.000 | 0.000 | 1.552 |
| 122.6 | A′ | -0.8460 0.0000 0.5128 | 3.164 | 0.000 | 1.163 | 0.000 | -1.918 | 0.000 | 1.442 |
| 134.5 | A′ | 0.3800 0.0000 -3.0976 | 0.530 | 0.000 | 35.244 | 0.000 | -4.323 | 0.000 | 11.925 |
| 149.3 | A″ | 0.0000 -1.0889 0.0000 | 0.000 | 3.538 | 0.000 | 0.000 | 0.000 | 0.000 | 1.179 |
| 150.9 | A″ | 0.0000 -0.2602 0.0000 | 0.000 | 0.198 | 0.000 | 0.000 | 0.000 | 0.000 | 0.066 |
| 151.7 | A′ | -0.2970 0.0000 -0.0606 | 0.255 | 0.000 | 0.011 | 0.000 | 0.052 | 0.000 | 0.088 |
| 154.3 | A′ | -0.3155 0.0000 -0.0230 | 0.278 | 0.000 | 0.001 | 0.000 | 0.020 | 0.000 | 0.093 |
| 156.6 | A′ | 0.0781 0.0000 -0.5383 | 0.017 | 0.000 | 0.786 | 0.000 | -0.114 | 0.000 | 0.267 |
| 157.9 | A′ | -0.4724 0.0000 0.0124 | 0.595 | 0.000 | 0.000 | 0.000 | -0.016 | 0.000 | 0.198 |
| 158.8 | A″ | 0.0000 -0.1224 0.0000 | 0.000 | 0.039 | 0.000 | 0.000 | 0.000 | 0.000 | 0.013 |
| 159.9 | A′ | 0.5607 0.0000 -0.3446 | 0.818 | 0.000 | 0.309 | 0.000 | -0.503 | 0.000 | 0.376 |
| 160.7 | A″ | 0.0000 -0.7219 0.0000 | 0.000 | 1.342 | 0.000 | 0.000 | 0.000 | 0.000 | 0.447 |
| 163.3 | A′ | 0.6312 0.0000 0.3669 | 0.994 | 0.000 | 0.336 | 0.000 | 0.578 | 0.000 | 0.443 |
| 164.7 | A′ | 0.4990 0.0000 -0.8818 | 0.611 | 0.000 | 1.907 | 0.000 | -1.079 | 0.000 | 0.839 |
| 166.3 | A′ | 0.4371 0.0000 -0.2396 | 0.459 | 0.000 | 0.138 | 0.000 | -0.252 | 0.000 | 0.199 |
| 168.0 | A′ | -0.0441 0.0000 0.7441 | 0.005 | 0.000 | 1.303 | 0.000 | -0.077 | 0.000 | 0.436 |
| 169.9 | A′ | 0.1232 0.0000 0.1968 | 0.035 | 0.000 | 0.089 | 0.000 | 0.056 | 0.000 | 0.041 |
| 170.5 | A′ | -0.2294 0.0000 -0.0078 | 0.120 | 0.000 | 0.000 | 0.000 | 0.004 | 0.000 | 0.040 |
| 171.6 | A′ | 0.4993 0.0000 -0.3721 | 0.563 | 0.000 | 0.313 | 0.000 | -0.420 | 0.000 | 0.292 |
| 172.3 | A′ | -0.0649 0.0000 0.4206 | 0.009 | 0.000 | 0.396 | 0.000 | -0.061 | 0.000 | 0.135 |
| 173.5 | A″ | 0.0000 -1.5738 0.0000 | 0.000 | 5.468 | 0.000 | 0.000 | 0.000 | 0.000 | 1.823 |
| 174.0 | A′ | -0.2061 0.0000 0.2290 | 0.093 | 0.000 | 0.115 | 0.000 | -0.104 | 0.000 | 0.070 |
| 175.7 | A″ | 0.0000 0.0741 0.0000 | 0.000 | 0.012 | 0.000 | 0.000 | 0.000 | 0.000 | 0.004 |
| 175.8 | A′ | -0.0579 0.0000 -0.0185 | 0.007 | 0.000 | 0.001 | 0.000 | 0.002 | 0.000 | 0.003 |
| 176.1 | A′ | -0.0285 0.0000 -0.3141 | 0.002 | 0.000 | 0.212 | 0.000 | 0.019 | 0.000 | 0.071 |
| 177.8 | A″ | 0.0000 -0.2899 0.0000 | 0.000 | 0.177 | 0.000 | 0.000 | 0.000 | 0.000 | 0.059 |
| 179.4 | A′ | 0.0103 0.0000 -0.1813 | 0.000 | 0.000 | 0.068 | 0.000 | -0.004 | 0.000 | 0.023 |
| 180.2 | A′ | 0.0758 0.0000 0.1543 | 0.012 | 0.000 | 0.049 | 0.000 | 0.024 | 0.000 | 0.020 |
| 182.2 | A′ | -0.1394 0.0000 0.9883 | 0.039 | 0.000 | 1.957 | 0.000 | -0.276 | 0.000 | 0.665 |
| 182.9 | A″ | 0.0000 0.0178 0.0000 | 0.000 | 0.001 | 0.000 | 0.000 | 0.000 | 0.000 | 0.000 |
| 184.4 | A″ | 0.0000 0.3543 0.0000 | 0.000 | 0.245 | 0.000 | 0.000 | 0.000 | 0.000 | 0.082 |
| 185.3 | A′ | -0.3168 0.0000 0.3877 | 0.194 | 0.000 | 0.291 | 0.000 | -0.238 | 0.000 | 0.162 |
| 186.4 | A″ | 0.0000 -0.1168 0.0000 | 0.000 | 0.026 | 0.000 | 0.000 | 0.000 | 0.000 | 0.009 |
| 187.6 | A″ | 0.0000 0.2662 0.0000 | 0.000 | 0.134 | 0.000 | 0.000 | 0.000 | 0.000 | 0.045 |
| 188.2 | A′ | -0.0395 0.0000 1.2747 | 0.003 | 0.000 | 3.050 | 0.000 | -0.095 | 0.000 | 1.017 |
| 189.6 | A″ | 0.0000 -0.2989 0.0000 | 0.000 | 0.165 | 0.000 | 0.000 | 0.000 | 0.000 | 0.055 |
| 190.4 | A″ | 0.0000 0.1779 0.0000 | 0.000 | 0.058 | 0.000 | 0.000 | 0.000 | 0.000 | 0.019 |
| 196.9 | A′ | 0.2112 0.0000 -0.1870 | 0.076 | 0.000 | 0.060 | 0.000 | -0.068 | 0.000 | 0.045 |
| 198.4 | A′ | 0.1582 0.0000 -0.2590 | 0.042 | 0.000 | 0.113 | 0.000 | -0.069 | 0.000 | 0.052 |
| 199.2 | A′ | -0.4030 0.0000 -0.0415 | 0.272 | 0.000 | 0.003 | 0.000 | 0.028 | 0.000 | 0.092 |
| 200.6 | A″ | 0.0000 0.2147 0.0000 | 0.000 | 0.076 | 0.000 | 0.000 | 0.000 | 0.000 | 0.025 |
| 202.3 | A″ | 0.0000 -0.2312 0.0000 | 0.000 | 0.087 | 0.000 | 0.000 | 0.000 | 0.000 | 0.029 |
| 205.1 | A′ | -0.3722 0.0000 1.2844 | 0.219 | 0.000 | 2.606 | 0.000 | -0.755 | 0.000 | 0.942 |
| 205.5 | A″ | 0.0000 0.7253 0.0000 | 0.000 | 0.828 | 0.000 | 0.000 | 0.000 | 0.000 | 0.276 |
| 206.5 | A″ | 0.0000 0.6602 0.0000 | 0.000 | 0.679 | 0.000 | 0.000 | 0.000 | 0.000 | 0.226 |
| 207.4 | A′ | 0.0371 0.0000 0.7517 | 0.002 | 0.000 | 0.873 | 0.000 | 0.043 | 0.000 | 0.292 |
| 209.2 | A″ | 0.0000 -0.0628 0.0000 | 0.000 | 0.006 | 0.000 | 0.000 | 0.000 | 0.000 | 0.002 |
| 210.0 | A″ | 0.0000 -0.1284 0.0000 | 0.000 | 0.025 | 0.000 | 0.000 | 0.000 | 0.000 | 0.008 |
| 210.3 | A′ | 0.5939 0.0000 -0.9380 | 0.530 | 0.000 | 1.323 | 0.000 | -0.838 | 0.000 | 0.618 |
| 211.2 | A″ | 0.0000 1.4096 0.0000 | 0.000 | 2.962 | 0.000 | 0.000 | 0.000 | 0.000 | 0.987 |
| 211.2 | A′ | -0.0600 0.0000 -1.3803 | 0.005 | 0.000 | 2.839 | 0.000 | 0.123 | 0.000 | 0.948 |
| 213.3 | A″ | 0.0000 2.0527 0.0000 | 0.000 | 6.157 | 0.000 | 0.000 | 0.000 | 0.000 | 2.052 |
| 217.6 | A″ | 0.0000 -0.2926 0.0000 | 0.000 | 0.120 | 0.000 | 0.000 | 0.000 | 0.000 | 0.040 |
| 219.2 | A″ | 0.0000 -0.4154 0.0000 | 0.000 | 0.239 | 0.000 | 0.000 | 0.000 | 0.000 | 0.080 |
| 220.1 | A′ | -0.7523 0.0000 -0.0129 | 0.777 | 0.000 | 0.000 | 0.000 | 0.013 | 0.000 | 0.259 |
| 221.2 | A′ | 0.5113 0.0000 0.1692 | 0.355 | 0.000 | 0.039 | 0.000 | 0.118 | 0.000 | 0.131 |
| 221.3 | A″ | 0.0000 0.3889 0.0000 | 0.000 | 0.205 | 0.000 | 0.000 | 0.000 | 0.000 | 0.068 |
| 222.0 | A″ | 0.0000 0.2449 0.0000 | 0.000 | 0.081 | 0.000 | 0.000 | 0.000 | 0.000 | 0.027 |
| 224.7 | A′ | -0.7922 0.0000 -0.0146 | 0.826 | 0.000 | 0.000 | 0.000 | 0.015 | 0.000 | 0.276 |
| 225.3 | A″ | 0.0000 0.1565 0.0000 | 0.000 | 0.032 | 0.000 | 0.000 | 0.000 | 0.000 | 0.011 |
| 227.9 | A′ | -0.5195 0.0000 -0.1099 | 0.346 | 0.000 | 0.015 | 0.000 | 0.073 | 0.000 | 0.120 |
| 229.3 | A′ | 1.2012 0.0000 -0.4582 | 1.825 | 0.000 | 0.266 | 0.000 | -0.696 | 0.000 | 0.697 |
| 230.4 | A′ | -0.3484 0.0000 -0.2194 | 0.152 | 0.000 | 0.060 | 0.000 | 0.096 | 0.000 | 0.071 |
| 231.3 | A″ | 0.0000 -0.7755 0.0000 | 0.000 | 0.748 | 0.000 | 0.000 | 0.000 | 0.000 | 0.249 |
| 232.9 | A′ | -2.0290 0.0000 -0.6560 | 5.047 | 0.000 | 0.528 | 0.000 | 1.632 | 0.000 | 1.858 |
| 241.6 | A″ | 0.0000 -0.2909 0.0000 | 0.000 | 0.096 | 0.000 | 0.000 | 0.000 | 0.000 | 0.032 |
| 242.8 | A′ | -0.8808 0.0000 -0.8584 | 0.875 | 0.000 | 0.831 | 0.000 | 0.853 | 0.000 | 0.569 |
| 246.7 | A″ | 0.0000 0.1727 0.0000 | 0.000 | 0.033 | 0.000 | 0.000 | 0.000 | 0.000 | 0.011 |
| 248.5 | A′ | 0.5667 0.0000 0.8616 | 0.346 | 0.000 | 0.799 | 0.000 | 0.526 | 0.000 | 0.382 |
| 254.7 | A′ | -0.0997 0.0000 0.3869 | 0.010 | 0.000 | 0.153 | 0.000 | -0.040 | 0.000 | 0.055 |
| 260.3 | A′ | 0.3339 0.0000 0.3615 | 0.109 | 0.000 | 0.128 | 0.000 | 0.118 | 0.000 | 0.079 |
| 267.8 | A′ | -0.0758 0.0000 -0.6200 | 0.005 | 0.000 | 0.356 | 0.000 | 0.044 | 0.000 | 0.121 |
| 270.6 | A′ | 0.5355 0.0000 0.8884 | 0.260 | 0.000 | 0.717 | 0.000 | 0.432 | 0.000 | 0.326 |
| 275.4 | A″ | 0.0000 -0.0190 0.0000 | 0.000 | 0.000 | 0.000 | 0.000 | 0.000 | 0.000 | 0.000 |
| 277.8 | A′ | 1.3602 0.0000 -0.0151 | 1.594 | 0.000 | 0.000 | 0.000 | -0.018 | 0.000 | 0.531 |
| 279.7 | A′ | 0.1646 0.0000 -0.0600 | 0.023 | 0.000 | 0.003 | 0.000 | -0.008 | 0.000 | 0.009 |
| 280.7 | A″ | 0.0000 0.9424 0.0000 | 0.000 | 0.749 | 0.000 | 0.000 | 0.000 | 0.000 | 0.250 |
| 283.2 | A″ | 0.0000 -0.5534 0.0000 | 0.000 | 0.254 | 0.000 | 0.000 | 0.000 | 0.000 | 0.085 |
| 284.5 | A″ | 0.0000 -0.5472 0.0000 | 0.000 | 0.246 | 0.000 | 0.000 | 0.000 | 0.000 | 0.082 |
| 285.6 | A′ | 0.2533 0.0000 0.6237 | 0.052 | 0.000 | 0.317 | 0.000 | 0.129 | 0.000 | 0.123 |
| 287.2 | A″ | 0.0000 0.1738 0.0000 | 0.000 | 0.024 | 0.000 | 0.000 | 0.000 | 0.000 | 0.008 |
| 291.9 | A′ | 0.4030 0.0000 -0.4113 | 0.127 | 0.000 | 0.132 | 0.000 | -0.129 | 0.000 | 0.086 |
| 292.8 | A′ | 0.0281 0.0000 0.0099 | 0.001 | 0.000 | 0.000 | 0.000 | 0.000 | 0.000 | 0.000 |
| 294.2 | A′ | -0.0970 0.0000 0.3272 | 0.007 | 0.000 | 0.082 | 0.000 | -0.024 | 0.000 | 0.030 |
| 296.0 | A″ | 0.0000 0.0431 0.0000 | 0.000 | 0.001 | 0.000 | 0.000 | 0.000 | 0.000 | 0.000 |
| 298.7 | A″ | 0.0000 -0.2111 0.0000 | 0.000 | 0.033 | 0.000 | 0.000 | 0.000 | 0.000 | 0.011 |
| 299.3 | A′ | -0.0041 0.0000 0.5567 | 0.000 | 0.000 | 0.230 | 0.000 | -0.002 | 0.000 | 0.077 |
| 300.9 | A″ | 0.0000 -0.0436 0.0000 | 0.000 | 0.001 | 0.000 | 0.000 | 0.000 | 0.000 | 0.000 |
| 302.2 | A″ | 0.0000 0.2657 0.0000 | 0.000 | 0.051 | 0.000 | 0.000 | 0.000 | 0.000 | 0.017 |
| 305.0 | A″ | 0.0000 0.1648 0.0000 | 0.000 | 0.019 | 0.000 | 0.000 | 0.000 | 0.000 | 0.006 |
| 305.8 | A′ | -0.2581 0.0000 0.1583 | 0.047 | 0.000 | 0.018 | 0.000 | -0.029 | 0.000 | 0.022 |
| 306.3 | A′ | -0.1287 0.0000 0.0970 | 0.012 | 0.000 | 0.007 | 0.000 | -0.009 | 0.000 | 0.006 |
| 308.0 | A″ | 0.0000 0.0389 0.0000 | 0.000 | 0.001 | 0.000 | 0.000 | 0.000 | 0.000 | 0.000 |
| 310.8 | A′ | 0.1859 0.0000 -0.2484 | 0.024 | 0.000 | 0.042 | 0.000 | -0.032 | 0.000 | 0.022 |
| 313.6 | A″ | 0.0000 0.4441 0.0000 | 0.000 | 0.133 | 0.000 | 0.000 | 0.000 | 0.000 | 0.044 |
| 314.1 | A′ | 0.0240 0.0000 -0.0060 | 0.000 | 0.000 | 0.000 | 0.000 | 0.000 | 0.000 | 0.000 |
| 320.6 | A″ | 0.0000 0.0054 0.0000 | 0.000 | 0.000 | 0.000 | 0.000 | 0.000 | 0.000 | 0.000 |
| 329.9 | A″ | 0.0000 0.0445 0.0000 | 0.000 | 0.001 | 0.000 | 0.000 | 0.000 | 0.000 | 0.000 |
| 331.1 | A″ | 0.0000 -0.0309 0.0000 | 0.000 | 0.001 | 0.000 | 0.000 | 0.000 | 0.000 | 0.000 |
| 335.5 | A′ | 0.4157 0.0000 0.0154 | 0.102 | 0.000 | 0.000 | 0.000 | 0.004 | 0.000 | 0.034 |
| 344.9 | A′ | 0.0038 0.0000 0.2092 | 0.000 | 0.000 | 0.024 | 0.000 | 0.000 | 0.000 | 0.008 |
| 358.2 | A″ | 0.0000 -0.0238 0.0000 | 0.000 | 0.000 | 0.000 | 0.000 | 0.000 | 0.000 | 0.000 |
| 359.2 | A″ | 0.0000 0.0219 0.0000 | 0.000 | 0.000 | 0.000 | 0.000 | 0.000 | 0.000 | 0.000 |
| 361.3 | A′ | 0.0261 0.0000 0.1226 | 0.000 | 0.000 | 0.008 | 0.000 | 0.002 | 0.000 | 0.003 |
| 362.2 | A′ | -0.0061 0.0000 -0.0217 | 0.000 | 0.000 | 0.000 | 0.000 | 0.000 | 0.000 | 0.000 |
| 368.7 | A″ | 0.0000 -0.0218 0.0000 | 0.000 | 0.000 | 0.000 | 0.000 | 0.000 | 0.000 | 0.000 |
| 377.3 | A′ | 0.0177 0.0000 0.1197 | 0.000 | 0.000 | 0.007 | 0.000 | 0.001 | 0.000 | 0.002 |
| 386.3 | A′ | 0.0328 0.0000 0.1235 | 0.000 | 0.000 | 0.007 | 0.000 | 0.002 | 0.000 | 0.002 |
| 392.2 | A″ | 0.0000 1.1789 0.0000 | 0.000 | 0.601 | 0.000 | 0.000 | 0.000 | 0.000 | 0.200 |
| 394.8 | A″ | 0.0000 -0.2569 0.0000 | 0.000 | 0.028 | 0.000 | 0.000 | 0.000 | 0.000 | 0.009 |
| 395.4 | A′ | -0.0035 0.0000 0.0002 | 0.000 | 0.000 | 0.000 | 0.000 | 0.000 | 0.000 | 0.000 |
| 400.0 | A″ | 0.0000 0.3522 0.0000 | 0.000 | 0.052 | 0.000 | 0.000 | 0.000 | 0.000 | 0.017 |
| 400.9 | A′ | 0.0155 0.0000 -0.0073 | 0.000 | 0.000 | 0.000 | 0.000 | 0.000 | 0.000 | 0.000 |
| 401.3 | A″ | 0.0000 0.0234 0.0000 | 0.000 | 0.000 | 0.000 | 0.000 | 0.000 | 0.000 | 0.000 |
| 402.5 | A′ | -0.0131 0.0000 -0.0547 | 0.000 | 0.000 | 0.001 | 0.000 | 0.000 | 0.000 | 0.000 |
| 406.3 | A′ | 0.0992 0.0000 -0.0686 | 0.004 | 0.000 | 0.002 | 0.000 | -0.003 | 0.000 | 0.002 |
| 406.5 | A″ | 0.0000 0.0783 0.0000 | 0.000 | 0.002 | 0.000 | 0.000 | 0.000 | 0.000 | 0.001 |
| 418.0 | A′ | 0.0848 0.0000 0.0371 | 0.003 | 0.000 | 0.001 | 0.000 | 0.001 | 0.000 | 0.001 |
| 419.0 | A′ | -0.0115 0.0000 -0.0451 | 0.000 | 0.000 | 0.001 | 0.000 | 0.000 | 0.000 | 0.000 |
| 427.8 | A′ | -0.7718 0.0000 0.0092 | 0.216 | 0.000 | 0.000 | 0.000 | -0.003 | 0.000 | 0.072 |
| 429.5 | A″ | 0.0000 0.1380 0.0000 | 0.000 | 0.007 | 0.000 | 0.000 | 0.000 | 0.000 | 0.002 |
| 431.0 | A″ | 0.0000 0.0107 0.0000 | 0.000 | 0.000 | 0.000 | 0.000 | 0.000 | 0.000 | 0.000 |
| 435.2 | A′ | 0.0924 0.0000 -0.0547 | 0.003 | 0.000 | 0.001 | 0.000 | -0.002 | 0.000 | 0.001 |
| 439.8 | A′ | -0.3617 0.0000 -0.0260 | 0.045 | 0.000 | 0.000 | 0.000 | 0.003 | 0.000 | 0.015 |
| 442.5 | A′ | 0.3026 0.0000 -0.0731 | 0.031 | 0.000 | 0.002 | 0.000 | -0.008 | 0.000 | 0.011 |
| 443.5 | A′ | 0.2269 0.0000 0.0274 | 0.017 | 0.000 | 0.000 | 0.000 | 0.002 | 0.000 | 0.006 |
| 446.5 | A′ | 0.0137 0.0000 0.0055 | 0.000 | 0.000 | 0.000 | 0.000 | 0.000 | 0.000 | 0.000 |
| 448.4 | A′ | 0.2639 0.0000 -0.0019 | 0.023 | 0.000 | 0.000 | 0.000 | 0.000 | 0.000 | 0.008 |
| 450.1 | A′ | 0.0603 0.0000 -0.0936 | 0.001 | 0.000 | 0.003 | 0.000 | -0.002 | 0.000 | 0.001 |
| 453.6 | A′ | -0.0351 0.0000 -0.1047 | 0.000 | 0.000 | 0.004 | 0.000 | 0.001 | 0.000 | 0.001 |
| 456.3 | A′ | 0.0615 0.0000 0.2795 | 0.001 | 0.000 | 0.025 | 0.000 | 0.005 | 0.000 | 0.009 |
| 464.9 | A′ | -0.1912 0.0000 0.0304 | 0.011 | 0.000 | 0.000 | 0.000 | -0.002 | 0.000 | 0.004 |
| 501.2 | A′ | 0.1321 0.0000 -0.2772 | 0.005 | 0.000 | 0.020 | 0.000 | -0.010 | 0.000 | 0.008 |
| 511.3 | A″ | 0.0000 0.1702 0.0000 | 0.000 | 0.007 | 0.000 | 0.000 | 0.000 | 0.000 | 0.002 |
| 512.1 | A′ | -0.1089 0.0000 -0.1200 | 0.003 | 0.000 | 0.004 | 0.000 | 0.003 | 0.000 | 0.002 |
| 514.4 | A″ | 0.0000 0.2963 0.0000 | 0.000 | 0.022 | 0.000 | 0.000 | 0.000 | 0.000 | 0.007 |
| 517.1 | A″ | 0.0000 1.7998 0.0000 | 0.000 | 0.805 | 0.000 | 0.000 | 0.000 | 0.000 | 0.268 |
| 519.4 | A′ | 0.2427 0.0000 -0.5296 | 0.015 | 0.000 | 0.069 | 0.000 | -0.032 | 0.000 | 0.028 |
| 522.8 | A′ | -0.2722 0.0000 0.2553 | 0.018 | 0.000 | 0.016 | 0.000 | -0.017 | 0.000 | 0.011 |
| 525.8 | A′ | -0.9314 0.0000 1.7973 | 0.209 | 0.000 | 0.777 | 0.000 | -0.403 | 0.000 | 0.329 |
| 545.7 | A″ | 0.0000 0.6106 0.0000 | 0.000 | 0.083 | 0.000 | 0.000 | 0.000 | 0.000 | 0.028 |
| 547.5 | A″ | 0.0000 -0.1885 0.0000 | 0.000 | 0.008 | 0.000 | 0.000 | 0.000 | 0.000 | 0.003 |
| 548.8 | A″ | 0.0000 -0.1071 0.0000 | 0.000 | 0.003 | 0.000 | 0.000 | 0.000 | 0.000 | 0.001 |
| 564.0 | A′ | 0.3568 0.0000 1.0162 | 0.027 | 0.000 | 0.216 | 0.000 | 0.076 | 0.000 | 0.081 |
| 572.9 | A′ | 0.4220 0.0000 0.7503 | 0.036 | 0.000 | 0.114 | 0.000 | 0.064 | 0.000 | 0.050 |
| 577.7 | A′ | 1.9772 0.0000 1.6660 | 0.779 | 0.000 | 0.553 | 0.000 | 0.656 | 0.000 | 0.444 |
| 598.5 | A′ | -0.0448 0.0000 0.5165 | 0.000 | 0.000 | 0.050 | 0.000 | -0.004 | 0.000 | 0.017 |
| 612.4 | A′ | -1.1958 0.0000 -0.3032 | 0.253 | 0.000 | 0.016 | 0.000 | 0.064 | 0.000 | 0.090 |
| 628.2 | A′ | -1.4170 0.0000 1.3123 | 0.338 | 0.000 | 0.290 | 0.000 | -0.313 | 0.000 | 0.209 |
| 637.6 | A″ | 0.0000 1.2538 0.0000 | 0.000 | 0.257 | 0.000 | 0.000 | 0.000 | 0.000 | 0.086 |
| 638.2 | A″ | 0.0000 1.4809 0.0000 | 0.000 | 0.358 | 0.000 | 0.000 | 0.000 | 0.000 | 0.119 |
| 638.5 | A″ | 0.0000 -0.2854 0.0000 | 0.000 | 0.013 | 0.000 | 0.000 | 0.000 | 0.000 | 0.004 |
| 642.1 | A′ | 0.0570 0.0000 -0.3289 | 0.001 | 0.000 | 0.017 | 0.000 | -0.003 | 0.000 | 0.006 |
| 666.3 | A′ | 0.0773 0.0000 -1.2115 | 0.001 | 0.000 | 0.220 | 0.000 | -0.014 | 0.000 | 0.074 |
| 716.6 | A″ | 0.0000 -2.4103 0.0000 | 0.000 | 0.752 | 0.000 | 0.000 | 0.000 | 0.000 | 0.251 |
| 785.0 | A′ | 1.1554 0.0000 0.0001 | 0.144 | 0.000 | 0.000 | 0.000 | 0.000 | 0.000 | 0.048 |
| 817.7 | A′ | -0.0464 0.0000 -0.0014 | 0.000 | 0.000 | 0.000 | 0.000 | 0.000 | 0.000 | 0.000 |
| 823.2 | A′ | -0.0028 0.0000 0.0579 | 0.000 | 0.000 | 0.000 | 0.000 | 0.000 | 0.000 | 0.000 |
| 828.5 | A′ | -0.9361 0.0000 0.0000 | 0.085 | 0.000 | 0.000 | 0.000 | 0.000 | 0.000 | 0.028 |
| 836.3 | A″ | 0.0000 0.0910 0.0000 | 0.000 | 0.001 | 0.000 | 0.000 | 0.000 | 0.000 | 0.000 |
| 842.6 | A″ | 0.0000 -0.0351 0.0000 | 0.000 | 0.000 | 0.000 | 0.000 | 0.000 | 0.000 | 0.000 |
| 847.9 | A′ | 0.0078 0.0000 -0.0150 | 0.000 | 0.000 | 0.000 | 0.000 | 0.000 | 0.000 | 0.000 |
| 848.6 | A′ | 0.0284 0.0000 0.0008 | 0.000 | 0.000 | 0.000 | 0.000 | 0.000 | 0.000 | 0.000 |
| 852.8 | A′ | -0.0509 0.0000 0.0019 | 0.000 | 0.000 | 0.000 | 0.000 | 0.000 | 0.000 | 0.000 |
| 883.6 | A′ | 0.0058 0.0000 -0.0078 | 0.000 | 0.000 | 0.000 | 0.000 | 0.000 | 0.000 | 0.000 |
| 888.4 | A′ | 0.0100 0.0000 0.0039 | 0.000 | 0.000 | 0.000 | 0.000 | 0.000 | 0.000 | 0.000 |
| 895.2 | A′ | -0.0045 0.0000 0.0023 | 0.000 | 0.000 | 0.000 | 0.000 | 0.000 | 0.000 | 0.000 |
| 928.4 | A′ | 0.0380 0.0000 -0.0115 | 0.000 | 0.000 | 0.000 | 0.000 | 0.000 | 0.000 | 0.000 |
| 932.5 | A′ | -0.0186 0.0000 0.0096 | 0.000 | 0.000 | 0.000 | 0.000 | 0.000 | 0.000 | 0.000 |

With ε∞, the static permittivity is:

```
30.162   0.000  -7.273
 0.000  38.879   0.000
-7.273   0.000  71.607
```

Its principal values are 28.92, 38.88 and 72.85, with a mean of 46.88, of which the lattice gives 90%. It is the value at fixed cell shape, harmonic and at 0 K.

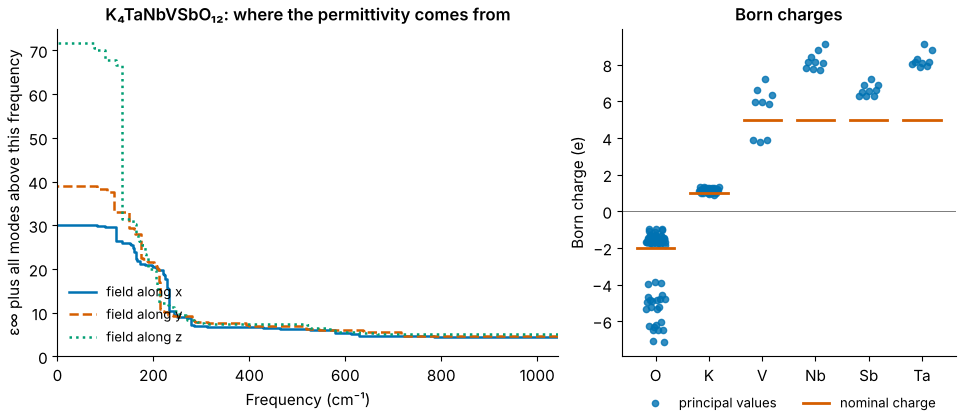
Left: the diagonal entries of the permittivity of polymorph S14 of K4TaNbVSbO12, as ε∞ plus what each real polar mode adds, summed from the highest mode down, so that they reach the static values at zero frequency. Right: the three principal values of the Born charge of each site, by element.

## Longitudinal modes

A long longitudinal wave of polarisation carries its own field, which stiffens it. For a wave along the unit vector q, the dynamical matrix gains 4π(e²/4πε₀) (q·p)(q·p)′/(V q·ε∞·q) between any two polar modes. The table has the polar modes' frequencies in cm⁻¹, in order, without that field and for waves along each axis. A row needn't be one mode throughout, since the field mixes them.

| No field | q along x | q along y | q along z |
| --- | --- | --- | --- |
| 73.5 | 73.5 | 73.5 | 73.5 |
| 75.4 | 75.4 | 75.4 | 75.7 |
| 81.5 | 81.5 | 81.9 | 81.5 |
| 83.5 | 83.9 | 83.5 | 83.7 |
| 98.2 | 98.4 | 98.2 | 99.0 |
| 102.6 | 102.6 | 103.1 | 102.6 |
| 103.2 | 103.2 | 103.2 | 103.3 |
| 103.5 | 103.5 | 103.5 | 103.5 |
| 117.9 | 117.9 | 122.6 | 117.9 |
| 122.6 | 126.9 | 122.9 | 122.9 |
| 134.5 | 135.7 | 134.5 | 149.3 |
| 149.3 | 149.3 | 150.8 | 150.9 |
| 150.9 | 150.9 | 151.7 | 151.7 |
| 151.7 | 152.0 | 153.3 | 154.2 |
| 154.3 | 154.6 | 154.3 | 154.4 |
| 156.6 | 156.6 | 156.6 | 157.9 |
| 157.9 | 158.4 | 157.9 | 158.5 |
| 158.8 | 158.8 | 158.8 | 158.8 |
| 159.9 | 160.7 | 159.9 | 160.7 |
| 160.7 | 160.8 | 162.5 | 160.7 |
| 163.3 | 164.0 | 163.3 | 163.5 |
| 164.7 | 165.6 | 164.7 | 166.1 |
| 166.3 | 168.0 | 166.3 | 166.9 |
| 168.0 | 168.6 | 168.0 | 169.8 |
| 169.9 | 170.0 | 169.9 | 170.5 |
| 170.5 | 170.7 | 170.5 | 170.8 |
| 171.6 | 172.3 | 171.6 | 172.0 |
| 172.3 | 173.5 | 172.3 | 173.5 |
| 173.5 | 173.5 | 174.0 | 173.7 |
| 174.0 | 175.6 | 175.7 | 175.2 |
| 175.7 | 175.7 | 175.8 | 175.7 |
| 175.8 | 176.0 | 176.1 | 175.8 |
| 176.1 | 176.3 | 177.6 | 177.1 |
| 177.8 | 177.8 | 179.4 | 177.8 |
| 179.4 | 179.4 | 180.2 | 179.5 |
| 180.2 | 180.3 | 182.2 | 180.3 |
| 182.2 | 182.3 | 182.2 | 182.9 |
| 182.9 | 182.9 | 182.9 | 184.3 |
| 184.4 | 184.4 | 185.3 | 184.4 |
| 185.3 | 186.0 | 185.5 | 185.8 |
| 186.4 | 186.4 | 186.5 | 186.4 |
| 187.6 | 187.6 | 188.1 | 187.6 |
| 188.2 | 188.2 | 188.2 | 189.6 |
| 189.6 | 189.6 | 190.0 | 190.4 |
| 190.4 | 190.4 | 190.8 | 196.0 |
| 196.9 | 197.1 | 196.9 | 197.3 |
| 198.4 | 198.4 | 198.4 | 198.8 |
| 199.2 | 199.8 | 199.2 | 199.3 |
| 200.6 | 200.6 | 200.7 | 200.6 |
| 202.3 | 202.3 | 202.4 | 202.3 |
| 205.1 | 205.5 | 205.1 | 205.5 |
| 205.5 | 205.5 | 205.8 | 206.5 |
| 206.5 | 206.5 | 207.1 | 206.6 |
| 207.4 | 207.4 | 207.4 | 208.5 |
| 209.2 | 209.2 | 209.2 | 209.2 |
| 210.0 | 210.0 | 210.0 | 210.0 |
| 210.3 | 211.1 | 210.3 | 210.6 |
| 211.2 | 211.2 | 211.2 | 211.2 |
| 211.2 | 211.3 | 211.9 | 213.3 |
| 213.3 | 213.3 | 217.6 | 217.6 |
| 217.6 | 217.6 | 219.0 | 219.2 |
| 219.2 | 219.2 | 220.1 | 220.1 |
| 220.1 | 220.6 | 221.2 | 221.1 |
| 221.2 | 221.3 | 221.2 | 221.3 |
| 221.3 | 221.7 | 221.9 | 222.0 |
| 222.0 | 222.0 | 224.7 | 224.7 |
| 224.7 | 225.3 | 225.3 | 225.3 |
| 225.3 | 225.4 | 227.9 | 227.8 |
| 227.9 | 228.0 | 229.3 | 228.4 |
| 229.3 | 230.1 | 230.0 | 230.2 |
| 230.4 | 230.6 | 230.4 | 231.3 |
| 231.3 | 231.3 | 232.9 | 231.8 |
| 232.9 | 241.5 | 241.4 | 240.0 |
| 241.6 | 241.6 | 242.8 | 241.6 |
| 242.8 | 246.7 | 246.6 | 246.7 |
| 246.7 | 247.9 | 248.5 | 246.8 |
| 248.5 | 254.7 | 254.7 | 254.3 |
| 254.7 | 259.8 | 260.3 | 259.8 |
| 260.3 | 267.0 | 267.8 | 265.4 |
| 267.8 | 267.9 | 270.6 | 269.2 |
| 270.6 | 272.5 | 271.9 | 275.4 |
| 275.4 | 275.4 | 275.4 | 277.8 |
| 277.8 | 279.7 | 277.8 | 279.7 |
| 279.7 | 280.7 | 279.7 | 280.7 |
| 280.7 | 283.2 | 282.5 | 283.2 |
| 283.2 | 284.5 | 284.1 | 284.1 |
| 284.5 | 285.4 | 285.6 | 284.5 |
| 285.6 | 287.2 | 287.1 | 287.2 |
| 287.2 | 291.4 | 291.9 | 291.2 |
| 291.9 | 292.8 | 292.8 | 292.8 |
| 292.8 | 294.2 | 294.2 | 293.9 |
| 294.2 | 296.0 | 296.0 | 296.0 |
| 296.0 | 298.7 | 298.4 | 298.3 |
| 298.7 | 299.3 | 299.3 | 298.7 |
| 299.3 | 300.9 | 300.9 | 300.9 |
| 300.9 | 302.2 | 301.7 | 302.2 |
| 302.2 | 305.0 | 304.8 | 305.0 |
| 305.0 | 305.4 | 305.8 | 305.7 |
| 305.8 | 306.2 | 306.3 | 306.3 |
| 306.3 | 308.0 | 308.0 | 308.0 |
| 308.0 | 310.6 | 310.8 | 310.6 |
| 310.8 | 313.6 | 312.1 | 313.6 |
| 313.6 | 314.1 | 314.1 | 314.1 |
| 314.1 | 320.6 | 320.6 | 320.6 |
| 320.6 | 329.9 | 329.9 | 329.9 |
| 329.9 | 331.1 | 331.1 | 331.1 |
| 331.1 | 333.8 | 335.5 | 335.5 |
| 335.5 | 344.9 | 344.9 | 344.5 |
| 344.9 | 358.2 | 358.1 | 358.2 |
| 358.2 | 359.2 | 359.1 | 359.2 |
| 359.2 | 361.2 | 361.3 | 361.1 |
| 361.3 | 362.2 | 361.7 | 362.2 |
| 362.2 | 368.7 | 362.2 | 368.7 |
| 368.7 | 377.3 | 368.8 | 377.2 |
| 377.3 | 386.2 | 377.3 | 386.1 |
| 386.3 | 392.2 | 386.3 | 392.2 |
| 392.2 | 394.0 | 394.7 | 394.8 |
| 394.8 | 394.8 | 395.4 | 395.4 |
| 395.4 | 395.4 | 399.4 | 400.0 |
| 400.0 | 400.0 | 400.9 | 400.9 |
| 400.9 | 400.9 | 401.2 | 401.3 |
| 401.3 | 401.3 | 402.5 | 402.5 |
| 402.5 | 402.5 | 406.3 | 406.2 |
| 406.3 | 406.5 | 406.5 | 406.5 |
| 406.5 | 406.7 | 418.0 | 418.0 |
| 418.0 | 418.1 | 419.0 | 418.9 |
| 419.0 | 419.0 | 427.8 | 427.8 |
| 427.8 | 429.5 | 428.5 | 429.5 |
| 429.5 | 431.0 | 431.0 | 431.0 |
| 431.0 | 434.8 | 435.2 | 433.0 |
| 435.2 | 436.1 | 438.0 | 435.9 |
| 439.8 | 441.3 | 439.8 | 439.8 |
| 442.5 | 443.2 | 442.5 | 442.8 |
| 443.5 | 446.5 | 443.5 | 443.6 |
| 446.5 | 447.0 | 446.5 | 446.5 |
| 448.4 | 450.1 | 448.4 | 448.4 |
| 450.1 | 453.5 | 450.1 | 450.3 |
| 453.6 | 455.9 | 453.6 | 453.8 |
| 456.3 | 458.3 | 456.3 | 458.7 |
| 464.9 | 466.8 | 464.9 | 465.0 |
| 501.2 | 501.4 | 501.2 | 501.6 |
| 511.3 | 511.3 | 511.3 | 511.3 |
| 512.1 | 512.2 | 512.1 | 512.2 |
| 514.4 | 514.4 | 514.4 | 514.4 |
| 517.1 | 517.1 | 519.4 | 517.1 |
| 519.4 | 519.6 | 522.8 | 519.8 |
| 522.8 | 523.0 | 525.8 | 522.9 |
| 525.8 | 533.4 | 541.0 | 545.7 |
| 545.7 | 545.7 | 547.4 | 546.3 |
| 547.5 | 547.5 | 548.7 | 547.5 |
| 548.8 | 548.8 | 564.0 | 548.8 |
| 564.0 | 564.4 | 567.5 | 567.4 |
| 572.9 | 573.1 | 572.9 | 573.9 |
| 577.7 | 598.4 | 577.7 | 597.0 |
| 598.5 | 599.9 | 598.5 | 611.0 |
| 612.4 | 620.5 | 612.4 | 616.9 |
| 628.2 | 637.6 | 628.2 | 637.6 |
| 637.6 | 638.2 | 637.9 | 638.2 |
| 638.2 | 638.5 | 638.5 | 638.5 |
| 638.5 | 642.1 | 642.1 | 641.5 |
| 642.1 | 666.3 | 666.3 | 656.6 |
| 666.3 | 716.6 | 669.5 | 716.6 |
| 716.6 | 722.9 | 785.0 | 785.0 |
| 785.0 | 807.7 | 817.7 | 817.7 |
| 817.7 | 817.8 | 823.2 | 820.2 |
| 823.2 | 823.2 | 828.5 | 825.6 |
| 828.5 | 836.3 | 835.8 | 828.5 |
| 836.3 | 842.6 | 842.5 | 836.3 |
| 842.6 | 847.9 | 847.9 | 842.6 |
| 847.9 | 848.5 | 848.6 | 847.9 |
| 848.6 | 852.7 | 852.8 | 848.6 |
| 852.8 | 868.7 | 861.3 | 852.8 |
| 883.6 | 883.6 | 883.6 | 883.6 |
| 888.4 | 888.4 | 888.4 | 888.4 |
| 895.2 | 895.2 | 895.2 | 895.2 |
| 928.4 | 928.4 | 928.4 | 928.4 |
| 932.5 | 932.5 | 932.5 | 932.5 |

The Lyddane–Sachs–Teller relation checks the bookkeeping: the product of the squared frequencies with the field, over that without it, has to equal ε(0)/ε∞ along q. Along x the product is 6.737, and 30.162/4.477 = 6.737. Along y the product is 8.225, and 38.879/4.727 = 8.225. Along z the product is 14.211, and 71.607/5.039 = 14.211.

Over all directions the highest polar vibration reaches 933 cm⁻¹, against 932 without the field.

## Error bars

The mean of ε∞ is 4.75 ± 0.05. Worked out again, it changes by 0.046 with ε∞ raised by the program's estimate of its error.

The mean static permittivity is 46.9 ± 1.7. Worked out again, it changes by 1.39 with every frequency raised by 1.62%, as the tests moved the first frozen mode, with its noise added in quadrature; by 0.92 with the Born charges raised by the program's estimate of their error; by 0.05 with ε∞ raised by the program's estimate of its error. In quadrature those give 1.67.

The error bars are numerical, and rounded up. They leave out the functional's own error, which is usually the larger, and all effects of temperature.

```
Our DFT code, r²SCAN, ε∞ and the Born charges: 60 atoms (Cm at rest), 4×3×2 k-points, 500 eV, 5.0 min on one NVIDIA H100 GPU
```

## Limits

The static value is harmonic, at 0 K and fixed cell shape, and leaves out any conduction by ions or electrons.
